# Biaxial stretch: TlPPo3, polymorph S2

The nominal charges in TlPPo3 are Tl +1, P +5 and Po -2.

## Biaxial stretch of TlPPo3, polymorph S2

The elastic constants hold for small strains. These calculations go further, to see what it would cost to hold the crystal to a larger substrate.

### The set-up

The settings and the unstrained structure are those of the elastic constants: VASP with plane waves up to 600 eV and r²SCAN+rVV10, in a cell of 40 atoms with a 7×3×3 k-mesh. In this calculation the cell at rest has no gap, so every cell's levels are filled by linear tetrahedra, whether or not its distortion opens one. There is no spin polarisation or spin–orbit coupling. Normal stresses first have the finite basis's offset taken off, which the strained cells put at 0.121 GPa, with tension positive, times the unstrained volume over the cell's own. The unstrained cell keeps a stress of 0.098 -0.055 -0.058 0.029 0.004 -0.025 GPa, with tension positive and in the order xx, yy, zz, yz, xz, xy. All pressures, stresses and energies here are counted from the unstrained cell's. A relaxation starts from a guess in the open learned potential PET-MAD, as far as that stays near the start, and DFT takes it to forces under 10 meV/Å, or 20 after eight points. One that doesn't get there may end by repeating its best geometry. For each point the listings have VASP's last cycle, its energy in eV and its stress, and then the largest force. The stress is in kbar, in the order xx, yy, zz, xy, yz, zx, and is positive in compression, so a tenth of the mean of the first three is a pressure in GPa. The unstrained cell's last point was:

```
DAV:  14    -0.190408161039E+04    0.52387E-09   -0.37468E-09 12435   0.482E-04
   1 F= -.19040816E+04 E0= -.19040816E+04  d E =0.000000E+00
  in kB      -2.19079    -0.66088    -0.63019     0.24987    -0.29099    -0.04078
```

### As a strained film

The (0 0 1) planes are the lattice's most widely spaced, with the normal (-0.01, 0.00, 1.00), and are the one orientation tried for a film. That plane is stretched equally in all directions, as a substrate would hold it, with a positive misfit for a stretch, while the atoms, the thickness and the tilt of the cell's third axis relax. The cell is bulk crystal, with no surface or interface.

At a misfit of +2.0% the points were:

```
point 1
DAV:   9    -0.190369532819E+04   -0.10522E-05   -0.15447E-05 26730   0.265E-02
   1 F= -.19036953E+04 E0= -.19036953E+04  d E =0.000000E+00
  in kB     -25.19611   -19.17160    -7.44804    -0.04033    -0.89984    -0.15196
  largest force 370.1 meV/Å
point 2
DAV:  10    -0.190375555335E+04    0.87381E-06   -0.96940E-06 23580   0.186E-02
   1 F= -.19037556E+04 E0= -.19037556E+04  d E =0.000000E+00
  in kB     -19.87725   -10.29330    -0.41598     0.27996    -0.26474    -0.20070
  largest force 254.1 meV/Å
point 3
DAV:  11    -0.190372895678E+04    0.95417E-07   -0.85881E-06 23355   0.179E-02
   1 F= -.19037290E+04 E0= -.19037290E+04  d E =0.000000E+00
  in kB     -15.85944   -11.39186     4.03388     0.02023    -0.03242    -0.37997
  largest force 317.7 meV/Å
point 4
DAV:  10    -0.190376388174E+04   -0.87901E-06   -0.45673E-06 18150   0.143E-02
   1 F= -.19037639E+04 E0= -.19037639E+04  d E =0.000000E+00
  in kB     -20.78216   -14.40321     0.04536     0.02945    -0.40779    -0.36591
  largest force 109.7 meV/Å
point 5
DAV:  12    -0.190374754662E+04   -0.46787E-06   -0.13818E-06 12990   0.917E-03
   1 F= -.19037475E+04 E0= -.19037475E+04  d E =0.000000E+00
  in kB     -20.59313   -14.91505    -5.45668    -0.03063    -0.54702    -0.55898
  largest force 274.3 meV/Å
point 6
DAV:  10    -0.190378796918E+04    0.72787E-06   -0.11624E-05 27780   0.196E-02
   1 F= -.19037880E+04 E0= -.19037880E+04  d E =0.000000E+00
  in kB     -20.39639   -14.01387    -0.78496     0.14376    -0.24744    -0.33751
  largest force 82.9 meV/Å
point 7
DAV:   9    -0.190379867172E+04   -0.49578E-06   -0.10810E-05 26055   0.249E-02
   1 F= -.19037987E+04 E0= -.19037987E+04  d E =0.000000E+00
  in kB     -19.85892   -12.29156    -0.78297     0.21271    -0.26218    -0.33003
  largest force 81.2 meV/Å
point 8
DAV:   9    -0.190380474266E+04    0.16327E-05   -0.33203E-06 17640   0.107E-02
   1 F= -.19038047E+04 E0= -.19038047E+04  d E =0.000000E+00
  in kB     -19.55275   -13.08439    -0.63893     0.10793    -0.33099    -0.38911
  largest force 29.7 meV/Å
point 9
DAV:   9    -0.190380608017E+04   -0.90968E-06   -0.39122E-06 14700   0.124E-02
   1 F= -.19038061E+04 E0= -.19038061E+04  d E =0.000000E+00
  in kB     -19.61407   -13.05825    -0.71904     0.12330    -0.31827    -0.31665
  largest force 30.7 meV/Å
point 10
DAV:   9    -0.190380795145E+04   -0.41103E-06   -0.19210E-06 13620   0.104E-02
   1 F= -.19038080E+04 E0= -.19038080E+04  d E =0.000000E+00
  in kB     -19.36148   -12.83294    -0.65809     0.09945    -0.26449    -0.28957
  largest force 15.2 meV/Å
point 11
DAV:   9    -0.190380808514E+04   -0.13310E-05   -0.36625E-06 14835   0.138E-02
   1 F= -.19038081E+04 E0= -.19038081E+04  d E =0.000000E+00
  in kB     -19.11660   -12.69714    -0.54610     0.08859    -0.32172    -0.28335
  largest force 31.5 meV/Å
point 12
DAV:   9    -0.190380707413E+04    0.43542E-06   -0.42016E-06 17145   0.152E-02
   1 F= -.19038071E+04 E0= -.19038071E+04  d E =0.000000E+00
  in kB     -19.15650   -12.85322    -0.39751     0.04800    -0.28187    -0.31419
  largest force 56.7 meV/Å
point 13
DAV:   9    -0.190380921961E+04   -0.16892E-05   -0.28018E-06 14430   0.116E-02
   1 F= -.19038092E+04 E0= -.19038092E+04  d E =0.000000E+00
  in kB     -19.28904   -12.92935    -0.61150     0.06883    -0.29782    -0.29984
  largest force 10.7 meV/Å
```

The last point's cell, positions and forces are:

```
  volume of cell :     1409.81
      direct lattice vectors                 reciprocal lattice vectors
     6.643881272  0.036807883  0.083274510     0.150242488  0.036266657  0.005666197
    -3.200731080 13.268841617 -0.058368540    -0.000559124  0.075279516  0.011334489
    -0.021830190 -2.405257916 15.973763597    -0.000785288  0.000086008  0.062614532

 POSITION                                       TOTAL-FORCE (eV/Angst)
 -----------------------------------------------------------------------------------
     -0.41243     11.13241      1.25165         0.000185      0.008223     -0.002375
      3.12183      3.48510      0.20650         0.000493      0.003994     -0.005849
      1.43808      4.53693      1.14619        -0.003875      0.007321     -0.006674
      1.27696     10.18126      0.22364        -0.001637     -0.001316      0.002933
      2.92616     11.15461      1.29794         0.000753      0.002613      0.001771
     -0.20682      3.48359      0.13298        -0.001714     -0.000088     -0.006978
      4.76374      4.62450      1.10332        -0.000966      0.001260     -0.001531
     -2.04922     10.03649      0.29383         0.000482      0.001863      0.000687
      1.28373     -1.41307     13.61456        -0.001335      0.001222      0.000323
      4.47313      4.62048     14.91534         0.000105     -0.000647      0.001629
      0.38324      0.11336     10.28545         0.002161     -0.001719      0.000504
      4.42905      7.73628      2.60070        -0.000196     -0.000578      0.001140
      0.74100      7.25097     10.27102        -0.000639      0.000770     -0.000483
      0.92580      7.19075      4.31257         0.000370      0.001190     -0.000017
      0.95735      5.54033     13.30883        -0.000241      0.001972     -0.000688
      4.12912      0.66646      4.15777        -0.000913      0.000036      0.000429
     -1.13918      3.77287      6.99793         0.001312      0.006128      0.000216
      2.46947      7.10012      7.35717         0.000292      0.002873      0.000103
      1.79124      3.79921      3.90816        -0.000971     -0.001839      0.006660
      3.15588      1.74569     13.44584        -0.001755     -0.002926      0.006299
      3.17644      2.99303     10.44742        -0.004323      0.000995     -0.004008
      2.89782      0.63793      0.77763         0.001054     -0.010405      0.002104
      2.47209     10.32138      7.21035         0.000690     -0.004152     -0.000317
      2.26505      0.42296      7.32908         0.000689     -0.001021      0.000691
      2.70853     10.55659      4.08711         0.000069     -0.001301     -0.001701
      1.27443      9.06936     13.61742         0.001514      0.004691     -0.007094
     -2.12971      9.83350     10.55718        -0.000453      0.000023      0.001541
      4.00237      5.63507     11.68663         0.001044      0.002061     -0.000934
      2.18199      3.58506      6.99130        -0.000887      0.002170     -0.004923
     -0.96731      6.92978      7.25006        -0.000055     -0.005347     -0.000484
      5.11226      4.07918      3.90422        -0.000599     -0.001159      0.002945
     -0.15250      2.03604     13.45615         0.001872     -0.002175      0.009653
      0.20019      3.60138     10.56955         0.004562     -0.001264     -0.001942
      6.22935      0.62818      0.86849         0.002020      0.002919      0.000609
     -0.83676     10.32422      7.20818         0.001526     -0.003268      0.000002
      5.59722      0.35135      7.36222        -0.000845     -0.000718     -0.002518
     -0.61064     10.59374      4.06674         0.000539     -0.000505      0.000477
     -2.08792      8.47901     13.44579        -0.002316     -0.001774     -0.001521
      1.53161     10.62156     10.90371         0.002430     -0.003377      0.004507
      1.36570      7.32457      0.73286        -0.000442     -0.006743      0.004815
 -----------------------------------------------------------------------------------
    total drift:                               -0.002312     -0.000110      0.002202
```

The stress that the unstrained cell keeps does work on any strain, which would favour one sign. So the strain energy is the energy less V₀ σ₀:ε, where ε is the whole strain of the relaxed cell. Together, the points are:

| misfit (%) | energy (meV/atom) | strain energy (meV/atom) | from the elastic tensor (meV/atom) | mean tension in the plane (GPa) | strain along the normal (%) | space group |
| --- | --- | --- | --- | --- | --- | --- |
| 0.0 | 0.00 | 0.00 | 0.00 | 0.000 | 0.00 | P1 |
| 2.0 | 6.81 | 6.56 | 7.13 | 1.472 | -0.90 | P1 |

The elastic tensor gives this plane a biaxial modulus M of 83.6 GPa, an energy of M e² per volume, and a strain along the normal of -0.47 e. The strain energies depart from that as the response stops being linear.

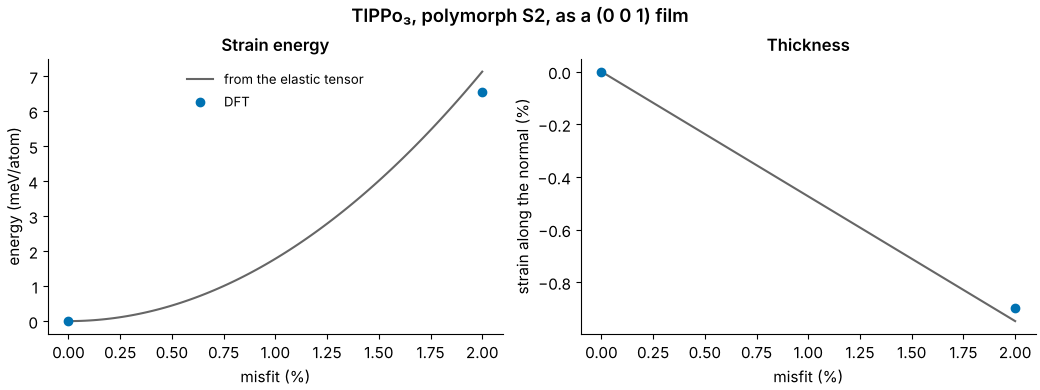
The strain energy of polymorph S2 when its (0 0 1) plane is stretched equally in all directions (left), and its strain along the normal (right). The grey lines are what the elastic tensor predicts.

### How far to trust it

These runs follow this polymorph alone, in its own cell and symmetry, so they would miss most transitions.
